# Adsorption of small molecules: Yb4Pb3Se3N12, polymorph F1

The nominal charges in Yb4Pb3Se3N12 are Yb +3, Pb +4, Se +4 and N -3.

## Set-up

The slabs are cut from polymorph F1, in its state F1-1, as DFT relaxed it. Its indices are those of the surface energies.

The adsorption energy is E = E_both − E_slab − E_molecule, which is negative where the molecule binds. It bears on how the crystal takes to air, and on its use as a sensor or a catalyst.

The face is (001), on its best cut. It is the upper side of the (001) slab, whose other side differs and isn't searched. It is in a slab of 176 atoms whose surface cell is 12.24 by 12.26 Å at 77.1°, with one molecule in it. The sites are searched in PET-MAD, an open machine-learned potential trained on r²SCAN, with the D3 dispersion correction added. In each try the molecule is turned at random, lowered at a random place until it touches, and relaxed together with 32 of the slab's atoms. Those over 4 Å under the top are held. So are the magnetic atoms and their nearest neighbours, out to 1.15 times each one's shortest distance, where PET-OMat had relaxed them, since PET-MAD has no spin. Any binding to them is therefore unsure, in either direction. Water is also started split, as OH and H. A molecule counts as split if its own bonds have changed. After each try the molecule is taken away and the face relaxed again. If that lies over 0.05 eV under the clean face, the molecule has also set off a change of the face, and E_slab is the changed face's energy. A try doesn't count if it gains over 6 eV, if it only swaps an H with the slab, or if the molecule or a piece of it ends over 4.5 Å from the slab.

## The search

PET-MAD returned −1180.8842 eV for the clean slab, and the following for the molecules alone.

| Molecule | Energy (eV) | Bonds (Å) |
| --- | --- | --- |
| H₂O | −15.3019 | O–H 0.96, O–H 0.96 |
| CO₂ | −24.7570 | C–O 1.16, C–O 1.16 |
| CO | −16.0395 | O–C 1.13 |
| NH₃ | −20.7768 | N–H 1.01, N–H 1.01, N–H 1.01 |

### H₂O

The contacts are the shortest distance from each of the molecule's elements to the slab, and name the molecule's atom first. The height is its mean above the face's outermost atom.

| Started | Ended | Energy (eV) | E_slab (eV) | Adsorption energy (eV) | Its bonds (Å) | Closest contacts (Å) | Height (Å) | Face's largest move (Å) | Counts |
| --- | --- | --- | --- | --- | --- | --- | --- | --- | --- |
| whole | whole | −1196.3070 | −1180.8842 | −0.121 | O–H 0.96, O–H 0.96 | H–N 2.56, O–N 3.08 | 1.53 | 0.98 | yes |
| split | whole | −1196.2935 | −1180.8842 | −0.107 | O–H 0.96, O–H 0.96 | H–N 2.55, O–N 3.17 | 1.24 | 0.65 | yes, though still falling |
| whole | whole | −1196.2881 | −1180.8842 | −0.102 | O–H 0.96, O–H 0.96 | H–N 2.75, O–N 3.06 | 2.29 | 0.46 | yes |
| whole | whole | −1196.2814 | −1180.8842 | −0.095 | O–H 0.96, O–H 0.96 | H–N 2.45, O–N 3.08 | 2.60 | 0.47 | yes |
| whole | whole | −1196.2671 | −1180.8842 | −0.081 | O–H 0.96, O–H 0.96 | H–N 2.62, O–N 3.19 | 2.52 | 0.44 | yes |
| whole | whole | −1196.2500 | −1180.8842 | −0.064 | O–H 0.96, O–H 0.96 | H–N 2.83, O–N 3.29 | 2.30 | 0.41 | yes |
| whole | whole | −1196.2410 | −1180.8842 | −0.055 | O–H 0.96, O–H 0.96 | H–N 2.90, O–N 3.43 | 2.77 | 0.48 | yes |
| whole | whole | −1196.2329 | −1180.8842 | −0.047 | O–H 0.96, O–H 0.96 | H–N 2.69, O–N 3.42 | 2.24 | 0.51 | yes |
| split | split | −1194.8562 | −1180.8842 | 1.330 | O–H 0.97 | H–Se 1.48, O–Pb 2.12 | −2.21 | 1.33 | yes, though still falling |
| split | split | −1194.7804 | −1180.8842 | 1.406 | O–H 0.97 | H–Se 1.47, O–Pb 2.11 | −2.13 | 1.19 | yes, though still falling |
| split | split | −1194.7685 | −1180.8842 | 1.418 | O–H 0.97 | H–Se 1.47, O–Pb 2.13 | −2.18 | 1.34 | yes, though still falling |
| split | split | −1194.3841 | −1180.8842 | 1.802 | O–H 0.97 | H–Se 1.46, O–Pb 2.32 | −2.06 | 0.88 | yes |
| split | split | −1193.7167 | −1180.8842 | 2.469 | O–H 0.97 | H–Pb 1.80, O–Pb 2.24 | −2.35 | 1.15 | yes, though still falling |
| split | split | −1192.6646 | −1180.8842 | 3.522 | O–H 0.97 | H–Se 1.46, O–N 2.42 | −0.03 | 0.52 | yes |

### CO₂

| Started | Ended | Energy (eV) | E_slab (eV) | Adsorption energy (eV) | Its bonds (Å) | Closest contacts (Å) | Height (Å) | Face's largest move (Å) | Counts |
| --- | --- | --- | --- | --- | --- | --- | --- | --- | --- |
| whole | whole | −1205.9562 | −1180.8842 | −0.315 | C–O 1.16, C–O 1.16 | C–N 3.20, O–N 3.25 | 2.64 | 0.38 | yes |
| whole | whole | −1205.9550 | −1180.8842 | −0.314 | C–O 1.16, C–O 1.16 | C–N 3.05, O–N 3.18 | 2.28 | 0.45 | yes |
| whole | whole | −1205.9548 | −1180.8842 | −0.314 | C–O 1.16, C–O 1.16 | O–N 3.29, C–N 3.32 | 2.57 | 0.41 | yes |
| whole | whole | −1205.9498 | −1180.8842 | −0.309 | C–O 1.16, C–O 1.16 | C–N 3.17, O–N 3.30 | 2.56 | 0.40 | yes |
| whole | whole | −1205.9481 | −1180.8842 | −0.307 | C–O 1.16, C–O 1.16 | C–N 3.14, O–N 3.20 | 2.54 | 0.48 | yes |
| whole | whole | −1205.9459 | −1180.8842 | −0.305 | C–O 1.16, C–O 1.16 | C–N 3.10, O–N 3.16 | 2.05 | 0.66 | yes |
| whole | whole | −1205.9271 | −1180.8842 | −0.286 | C–O 1.16, C–O 1.16 | C–N 3.13, O–N 3.25 | 2.90 | 0.24 | yes |

### CO

| Started | Ended | Energy (eV) | E_slab (eV) | Adsorption energy (eV) | Its bonds (Å) | Closest contacts (Å) | Height (Å) | Face's largest move (Å) | Counts |
| --- | --- | --- | --- | --- | --- | --- | --- | --- | --- |
| whole | whole | −1197.0612 | −1180.8842 | −0.138 | O–C 1.13 | C–N 3.47, O–N 3.67 | 2.60 | 0.47 | yes |
| whole | whole | −1197.0604 | −1180.8842 | −0.137 | O–C 1.13 | C–N 3.49, O–N 3.62 | 2.87 | 0.46 | yes |
| whole | whole | −1197.0595 | −1180.8842 | −0.136 | O–C 1.13 | O–N 3.41, C–N 3.44 | 2.67 | 0.40 | yes |
| whole | whole | −1197.0486 | −1180.8842 | −0.125 | O–C 1.13 | O–N 3.35, C–N 3.36 | 2.50 | 0.50 | yes |
| whole | whole | −1197.0456 | −1180.8842 | −0.122 | O–C 1.13 | O–N 3.33, C–N 3.37 | 2.75 | 0.36 | yes |
| whole | whole | −1197.0451 | −1180.8842 | −0.121 | O–C 1.13 | C–N 3.40, O–N 3.50 | 3.02 | 0.26 | yes |
| whole | whole | −1197.0250 | −1180.8842 | −0.101 | O–C 1.13 | C–N 3.51, O–N 3.73 | 3.37 | 0.26 | yes |

### NH₃

| Started | Ended | Energy (eV) | E_slab (eV) | Adsorption energy (eV) | Its bonds (Å) | Closest contacts (Å) | Height (Å) | Face's largest move (Å) | Counts |
| --- | --- | --- | --- | --- | --- | --- | --- | --- | --- |
| whole | whole | −1201.7672 | −1180.8842 | −0.106 | N–H 1.01, N–H 1.01, N–H 1.01 | H–N 3.02, N–N 3.22 | 2.31 | 0.59 | yes |
| whole | whole | −1201.7427 | −1180.8842 | −0.082 | N–H 1.01, N–H 1.01, N–H 1.01 | H–N 3.11, N–N 3.27 | 2.87 | 0.48 | yes |
| whole | whole | −1201.7291 | −1180.8842 | −0.068 | N–H 1.01, N–H 1.01, N–H 1.01 | H–N 3.20, N–N 3.32 | 2.50 | 0.62 | yes |
| whole | whole | −1201.7196 | −1180.8842 | −0.059 | N–H 1.01, N–H 1.01, N–H 1.01 | H–N 2.72, N–N 3.20 | 1.97 | 0.61 | yes |
| whole | whole | −1201.7184 | −1180.8842 | −0.057 | N–H 1.01, N–H 1.01, N–H 1.01 | N–N 3.35, H–N 3.43 | 3.23 | 0.50 | yes |
| whole | whole | −1201.7118 | −1180.8842 | −0.051 | N–H 1.01, N–H 1.01, N–H 1.01 | N–N 3.22, H–N 3.27 | 2.78 | 0.66 | yes |
| whole | whole | −1201.7078 | −1180.8842 | −0.047 | N–H 1.01, N–H 1.01, N–H 1.01 | H–N 3.12, N–N 3.38 | 2.70 | 0.67 | yes |

For the most strongly bound try, CO₂, E = −1205.9562 − (−1180.8842) − (−24.7570) = −0.315 eV. The whole search took 14 minutes on a machine with 60 CPU cores.

## Result

| Molecule | PET-MAD (eV) | Closest contacts (Å) |
| --- | --- | --- |
| CO₂ | −0.32 | C–N 3.20, O–N 3.25 |
| CO | −0.14 | C–N 3.47, O–N 3.67 |
| H₂O | −0.12 | H–N 2.56, O–N 3.08 |
| NH₃ | −0.11 | H–N 3.02, N–N 3.22 |
| H₂O, split | 1.33 or lower | H–Se 1.48, O–Pb 2.12 |

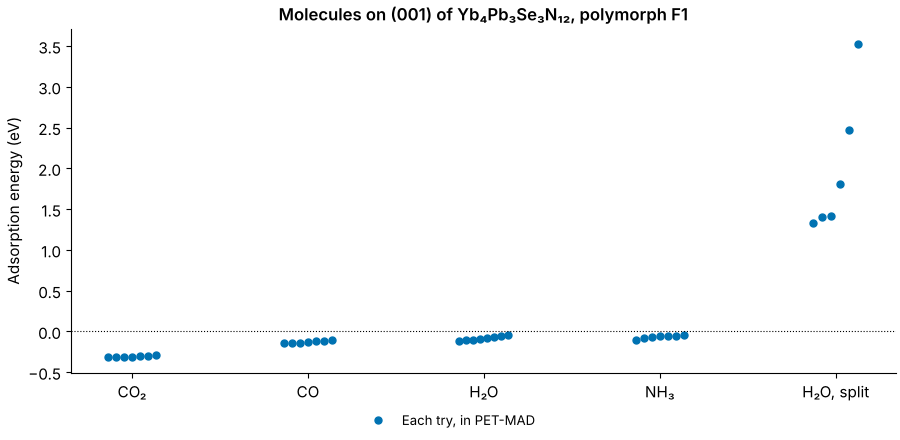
The adsorption energy at the end of each try that counts. Below zero the molecule is bound.

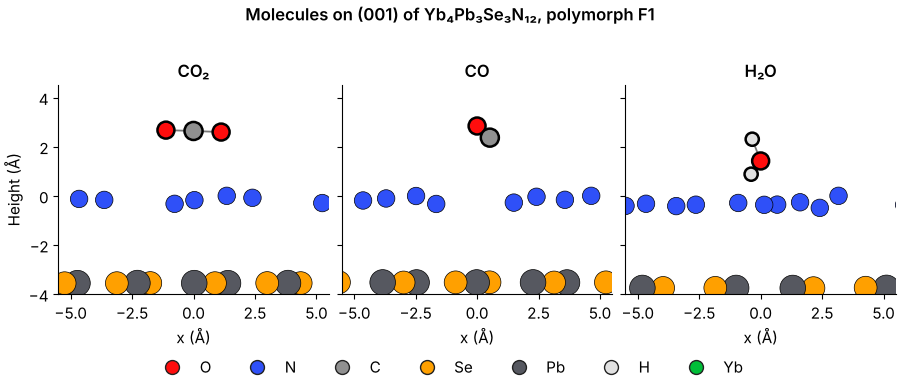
The geometries of the most strongly bound molecules in PET-MAD, seen along y, with a slice of the slab 7.2 Å deep. The molecule's atoms have heavy outlines and are drawn in front, and heights are from the face's outermost atom, which can lie outside the slice.

## Limits

These are static energies at 0 K for one molecule in each cell, with no zero-point energy or entropy. No barrier to splitting was calculated, and a search from random starts can miss the lowest site. Molecules with a spin, such as O₂, were left out, as PET-MAD has none. CO₂ was only started straight, and its lowest try stayed nearly so. Bent and bonded to the face, it might bind far more strongly. The lowest try of H₂O, split hadn't finished relaxing, so its energy is an upper bound in PET-MAD. Under H₂O, split, an atom of the face moves 1.3 Å. Spin–orbit coupling is left out, though it is strong in Pb. No try has a value in DFT, so these have no error bar.

## Warnings and later runs

These are from the report's output for this calculation, and apply here too.

PET-MAD usually overbinds CO₂. On other faces, DFT bound it more weakly in 95% of 257 checks, by a median of 0.15 eV, or 28%.
